# Polymorphs under pressure: Ba5Mg4Br18, polymorph S1

DFT here is VASP in r²SCAN+rVV10.

The nominal charges in Ba5Mg4Br18 are Ba +2, Mg +2 and Br -1.

## The polymorphs of Ba5Mg4Br18 under pressure

Pressure favours the denser polymorph, since its free energy rises at a rate equal to its volume. All are counted from S1, which has the lowest free energy at 300 K among those calculated in DFT, though it need not have the lowest static energy. To first order, one that lies ΔF above it and differs in volume by ΔV overtakes it at P = −ΔF/ΔV, where one GPa times one Å³ is 6.2415 meV. The static energy ΔE gives a second estimate, without vibrations or the orderings' entropy.

No new runs are needed for this. A static energy is that of the polymorph's lowest state, as it was relaxed for the ranking in r²SCAN+rVV10, with no spin–orbit coupling, and a volume is the mean over its states by their shares at 300 K. The free energies are those of the polymorphs' ranking, which adds the learned potential's harmonic vibrations and the orderings' entropy to DFT's energies. A relaxation settles a volume only roughly, so a ΔV within a chosen 0.5%, here 0.159 Å³/atom, is taken to leave the crossing unresolved.

| polymorph | volume (Å³/atom) | ΔV (Å³/atom) | ΔF at 300 K (meV/atom) | static ΔE (meV/atom) | crossing at 300 K (GPa) | static crossing (GPa) |
| --- | --- | --- | --- | --- | --- | --- |
| S1 | 31.779 | 0.000 | 0.00 | 0.00 | — | — |
| S4 | 30.404 | -1.375 | +2.12 | +1.08 | 0.25 | 0.13 |
| S2 | 32.447 | +0.668 | +3.78 | +2.73 | none | none |
| S5 | 31.615 | -0.164 | +3.87 | +2.90 | 3.78 | 2.83 |
| S8 | 31.616 | -0.163 | +4.30 | +3.91 | above 4.1 | 3.84 |
| S3 | 31.475 | -0.304 | +4.47 | +1.91 | 2.36 | 1.01 |
| S6 | 31.307 | -0.472 | +5.01 | +2.56 | 1.70 | 0.87 |
| S7 | 32.469 | +0.690 | +5.67 | +4.79 | none | none |
| S51 | 31.707 | -0.072 | +11.53 | +12.70 | unresolved | unresolved |
| S19 | 33.776 | +1.997 | +14.35 | +16.24 | none | none |

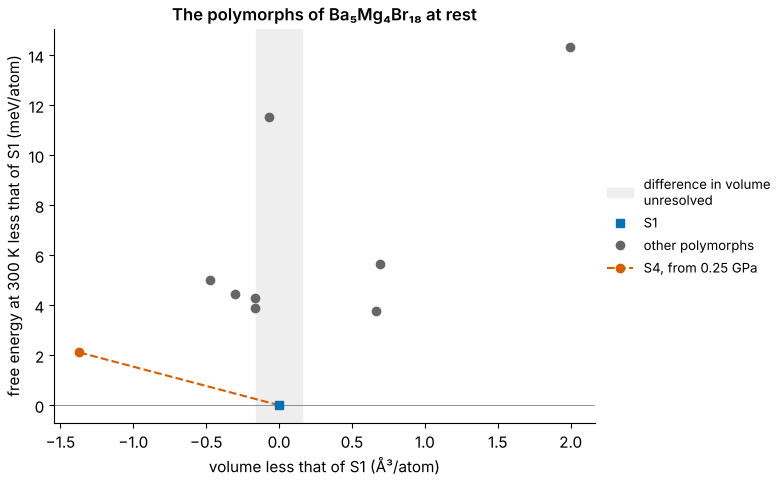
Each polymorph's free energy at 300 K against its static volume, both counted from those of S1. Pressure favours the points to the left. A dashed line leads to each polymorph that takes over, and its steepness is proportional to the pressure at which it does.

First order neglects that two polymorphs may compress differently, so it holds only at a pressure that is small beside the bulk modulus. That of S1 is 20.7 GPa, and the order is followed to a fifth of it, 4.1 GPa. At 300 K, S4 takes over from S1 at 2.12/(1.375 × 6.2415) = 0.25 GPa. Moving their difference in volume by 0.159 either way makes that 0.22 to 0.28 GPa, and each meV per atom of error in their free energies moves it by 0.12 GPa.

### How far to trust it

The thermal terms are the learned potential's and harmonic, which is poor for a polymorph with soft modes, and nothing here measures their error. The volumes are static ones at rest, so thermal expansion is left out. Only polymorphs that were calculated in DFT are compared, so a denser one that is high at rest would be missed, and so would decomposition into other compounds.
